# The melt: density, structure, diffusion and viscosity: K2CrPdO5, polymorph S43

The nominal charges in K2CrPdO5 are K +1, Cr +6, Pd +2 and O -2.

Classical molecular dynamics of the melt in a learned interatomic potential, with diffusion from mean squared displacements and viscosity from the Green–Kubo relation. A melt has no memory of a polymorph, so this holds for the composition. The box holds 216 atoms for 82 ps, so the melt cannot part into two liquids or lose a gas as a real one might, and diffusion in so small a box is somewhat too slow. The nuclei are classical, and the potential has no explicit electrons.

A box of 216 atoms was melted at 1960 K and drawn out into a cube. Copies were run at 1.05, 1.2 and 1.35 times 1510 K, from which a slab of polymorph S43 showed signs of melting beside its melt in the runs on the crystal. The melting point may lie well below that. Each settled for 12 ps and was measured for 20 ps at zero pressure, and then ran for 50 ps at its mean volume with a weak thermostat. The time step was 2 fs.

A run is left out if it swelled to over 2.5 times the volume of the crystal at rest, as when something boils off, or if its volume drifted steadily by over 6% from the first three tenths of the measured stretch to the last three. So is any run hotter than one that swelled.

| T (K) | Volume over the crystal's | Drift (%) | Kept |
| --- | --- | --- | --- |
| 1590 | 1.51 ± 0.02 | -1.5 | yes |
| 1810 | 1.64 ± 0.05 | 5.3 | yes |
| 2040 | 1.79 ± 0.07 | 1.9 | yes |

At 1810 K the volume still changed by over 3%, so the values there are rough.

## Density and heat capacity

The enthalpy is measured from the crystal at rest, whose volume is 15.28 Å³ per atom. Errors are from five blocks, and are doubled, since a melt's blocks are correlated. The density is 1.66054 × 35.179/V, where 35.179 is the mean atomic mass.

| T set (K) | T found (K) | Enthalpy (meV/atom) | V (Å³/atom) | Density (g/cm³) |
| --- | --- | --- | --- | --- |
| 1590 | 1598 | 557.7 ± 13.8 | 22.99 ± 0.32 | 2.541 ± 0.036 |
| 1810 | 1832 | 636.5 ± 12.3 | 25.06 ± 0.79 | 2.331 ± 0.074 |
| 2040 | 2027 | 720.9 ± 13.6 | 27.39 ± 1.08 | 2.133 ± 0.084 |

A melt that is still settling, or boiling, shows a drift. These are successive tenths of each measured stretch, as the enthalpy and V.

| Tenth | 1590 K | 1810 K | 2040 K |
| --- | --- | --- | --- |
| 1 | 563.2, 22.62 | 660.3, 24.36 | 722.6, 25.68 |
| 2 | 549.7, 22.86 | 651.7, 23.91 | 741.0, 27.97 |
| 3 | 571.5, 23.30 | 637.3, 24.65 | 716.2, 25.30 |
| 4 | 578.3, 22.81 | 649.8, 25.14 | 713.7, 27.41 |
| 5 | 547.4, 23.04 | 625.0, 24.50 | 735.2, 28.85 |
| 6 | 579.7, 23.63 | 629.6, 25.15 | 740.7, 29.74 |
| 7 | 569.3, 23.88 | 630.0, 26.14 | 703.1, 28.50 |
| 8 | 551.4, 22.75 | 638.9, 26.93 | 695.2, 27.25 |
| 9 | 536.5, 22.19 | 625.9, 25.61 | 703.3, 26.19 |
| 10 | 529.3, 22.83 | 616.4, 24.22 | 737.6, 27.03 |

A straight line's slope is Σ (T − T̄) y / Σ (T − T̄)², with the temperatures found, and its error is from the points' errors or their scatter, whichever is larger. With y = ln V the expansion is 37.54/92274 = 407 ± 95 × 10⁻⁶/K, and with y the enthalpy the heat capacity is 34974/92274 = 0.3790 meV/K per atom, or 4.40 ± 0.52 k.

## Structure

g(r) is the density of one element's atoms at a distance r from another's, over their mean density. It was gathered in steps of 0.05 Å, and is printed in steps of 0.1 Å from the first that isn't empty.

At 1590 K:

| r (Å) | O–O | O–K | O–Cr | O–Pd | K–K | K–Cr | K–Pd | Cr–Cr | Cr–Pd | Pd–Pd |
| --- | --- | --- | --- | --- | --- | --- | --- | --- | --- | --- |
| 1.15 | 0.14 | 0 | 0 | 0 | 0 | 0 | 0 | 0 | 0 | 0 |
| 1.25 | 0.25 | 0 | 0 | 0 | 0 | 0 | 0 | 0 | 0 | 0 |
| 1.35 | 0.14 | 0 | 0 | 0 | 0 | 0 | 0 | 0 | 0 | 0 |
| 1.45 | 0.09 | 0 | 0.16 | 0 | 0 | 0 | 0 | 0 | 0 | 0 |
| 1.55 | 0.04 | 0 | 7.99 | 0 | 0 | 0 | 0 | 0 | 0 | 0 |
| 1.65 | 0 | 0 | 24.94 | 0.01 | 0 | 0 | 0 | 0 | 0 | 0 |
| 1.75 | 0 | 0 | 12.02 | 0.55 | 0 | 0 | 0 | 0 | 0 | 0 |
| 1.85 | 0 | 0 | 1.97 | 3.17 | 0 | 0 | 0 | 0 | 0 | 0 |
| 1.95 | 0 | 0 | 0.15 | 6.35 | 0 | 0 | 0 | 0 | 0 | 0 |
| 2.05 | 0 | 0.01 | 0.02 | 5.92 | 0 | 0 | 0 | 0 | 0 | 0 |
| 2.15 | 0 | 0.12 | 0 | 3.69 | 0 | 0 | 0 | 0 | 0 | 0 |
| 2.25 | 0.04 | 0.47 | 0.01 | 1.94 | 0 | 0 | 0 | 0 | 0 | 0.17 |
| 2.35 | 0.23 | 1.02 | 0 | 1.04 | 0 | 0 | 0 | 0 | 0.08 | 1.13 |
| 2.45 | 0.85 | 1.70 | 0 | 0.59 | 0 | 0 | 0 | 0 | 0.08 | 3.73 |
| 2.55 | 2.00 | 2.16 | 0 | 0.45 | 0 | 0 | 0.01 | 0 | 0.24 | 7.48 |
| 2.65 | 3.08 | 2.36 | 0 | 0.41 | 0.02 | 0 | 0.03 | 0 | 0.31 | 9.94 |
| 2.75 | 3.12 | 2.22 | 0.01 | 0.41 | 0.04 | 0.05 | 0.10 | 0 | 0.35 | 11.36 |
| 2.85 | 2.26 | 2.00 | 0.02 | 0.47 | 0.05 | 0.19 | 0.23 | 0.03 | 0.42 | 10.91 |
| 2.95 | 1.36 | 1.78 | 0.03 | 0.48 | 0.14 | 0.55 | 0.28 | 0 | 0.56 | 9.88 |
| 3.05 | 0.82 | 1.56 | 0.06 | 0.53 | 0.20 | 1.12 | 0.47 | 0 | 0.59 | 8.93 |
| 3.15 | 0.64 | 1.39 | 0.09 | 0.62 | 0.34 | 1.67 | 0.62 | 0.03 | 0.80 | 7.29 |
| 3.25 | 0.59 | 1.18 | 0.12 | 0.74 | 0.45 | 2.37 | 0.88 | 0.01 | 0.99 | 6.39 |
| 3.35 | 0.61 | 1.09 | 0.16 | 0.77 | 0.54 | 2.70 | 0.88 | 0.07 | 1.14 | 5.36 |
| 3.45 | 0.60 | 1.04 | 0.19 | 0.81 | 0.67 | 3.01 | 0.94 | 0 | 0.93 | 4.68 |
| 3.55 | 0.59 | 0.94 | 0.27 | 0.87 | 0.81 | 2.80 | 1.08 | 0.02 | 1.00 | 4.44 |
| 3.65 | 0.62 | 0.91 | 0.31 | 0.90 | 0.89 | 2.80 | 1.04 | 0.02 | 0.78 | 3.57 |
| 3.75 | 0.69 | 0.88 | 0.40 | 0.87 | 0.97 | 2.72 | 1.10 | 0.01 | 0.67 | 3.02 |
| 3.85 | 0.79 | 0.85 | 0.46 | 0.96 | 1.19 | 2.53 | 1.07 | 0.06 | 0.45 | 2.54 |
| 3.95 | 0.86 | 0.86 | 0.52 | 0.98 | 1.21 | 2.46 | 1.03 | 0.04 | 0.33 | 2.37 |
| 4.05 | 0.88 | 0.86 | 0.59 | 1.04 | 1.27 | 2.29 | 0.97 | 0.09 | 0.31 | 1.96 |
| 4.15 | 0.83 | 0.89 | 0.67 | 1.13 | 1.30 | 1.94 | 0.98 | 0.13 | 0.36 | 1.83 |
| 4.25 | 0.83 | 0.91 | 0.75 | 1.24 | 1.33 | 1.76 | 0.91 | 0.21 | 0.36 | 1.82 |
| 4.35 | 0.84 | 0.96 | 0.82 | 1.27 | 1.36 | 1.51 | 0.94 | 0.16 | 0.37 | 1.91 |
| 4.45 | 0.85 | 1.00 | 0.86 | 1.35 | 1.33 | 1.23 | 0.86 | 0.26 | 0.35 | 1.95 |
| 4.55 | 0.85 | 1.08 | 0.95 | 1.38 | 1.32 | 1.06 | 0.87 | 0.35 | 0.42 | 2.10 |
| 4.65 | 0.84 | 1.14 | 1.00 | 1.36 | 1.31 | 0.92 | 0.79 | 0.55 | 0.43 | 2.28 |
| 4.75 | 0.90 | 1.17 | 1.05 | 1.28 | 1.20 | 0.80 | 0.77 | 0.60 | 0.47 | 2.36 |
| 4.85 | 0.93 | 1.18 | 1.02 | 1.18 | 1.24 | 0.71 | 0.70 | 0.85 | 0.48 | 2.50 |
| 4.95 | 0.98 | 1.16 | 1.06 | 1.08 | 1.25 | 0.67 | 0.70 | 0.82 | 0.56 | 2.64 |
| 5.05 | 0.98 | 1.18 | 1.11 | 1.03 | 1.22 | 0.66 | 0.66 | 0.95 | 0.68 | 2.61 |
| 5.15 | 1.02 | 1.13 | 1.16 | 0.97 | 1.10 | 0.54 | 0.68 | 1.11 | 0.68 | 2.86 |
| 5.25 | 1.05 | 1.08 | 1.18 | 0.96 | 1.12 | 0.56 | 0.66 | 1.31 | 0.71 | 2.76 |
| 5.35 | 1.06 | 1.01 | 1.13 | 0.95 | 1.06 | 0.55 | 0.76 | 1.30 | 0.87 | 2.55 |
| 5.45 | 1.07 | 0.97 | 1.18 | 0.97 | 1.04 | 0.54 | 0.80 | 1.41 | 0.85 | 2.50 |
| 5.55 | 1.06 | 0.92 | 1.18 | 0.95 | 0.97 | 0.58 | 0.80 | 1.70 | 0.88 | 2.44 |
| 5.65 | 1.09 | 0.89 | 1.16 | 0.97 | 0.99 | 0.53 | 0.79 | 1.84 | 1.01 | 2.26 |
| 5.75 | 1.08 | 0.85 | 1.18 | 0.93 | 0.99 | 0.57 | 0.78 | 1.56 | 0.98 | 1.86 |
| 5.85 | 1.10 | 0.85 | 1.17 | 0.98 | 0.96 | 0.59 | 0.86 | 1.74 | 0.96 | 1.99 |
| 5.95 | 1.08 | 0.82 | 1.18 | 0.96 | 0.94 | 0.59 | 0.89 | 1.79 | 1.01 | 1.65 |

At 1810 K:

| r (Å) | O–O | O–K | O–Cr | O–Pd | K–K | K–Cr | K–Pd | Cr–Cr | Cr–Pd | Pd–Pd |
| --- | --- | --- | --- | --- | --- | --- | --- | --- | --- | --- |
| 1.15 | 0.41 | 0 | 0 | 0 | 0 | 0 | 0 | 0 | 0 | 0 |
| 1.25 | 0.60 | 0 | 0 | 0 | 0 | 0 | 0 | 0 | 0 | 0 |
| 1.35 | 0.17 | 0 | 0 | 0 | 0 | 0 | 0 | 0 | 0 | 0 |
| 1.45 | 0.05 | 0 | 0.29 | 0 | 0 | 0 | 0 | 0 | 0 | 0 |
| 1.55 | 0.03 | 0 | 9.29 | 0 | 0 | 0 | 0 | 0 | 0 | 0 |
| 1.65 | 0 | 0 | 24.93 | 0.05 | 0 | 0 | 0 | 0 | 0 | 0 |
| 1.75 | 0 | 0 | 13.58 | 0.64 | 0 | 0 | 0 | 0 | 0 | 0 |
| 1.85 | 0 | 0 | 2.83 | 3.34 | 0 | 0 | 0 | 0 | 0 | 0 |
| 1.95 | 0 | 0 | 0.33 | 5.40 | 0 | 0 | 0 | 0 | 0 | 0 |
| 2.05 | 0 | 0.02 | 0.06 | 5.04 | 0 | 0 | 0 | 0 | 0 | 0 |
| 2.15 | 0.02 | 0.16 | 0 | 3.08 | 0 | 0 | 0 | 0 | 0 | 0 |
| 2.25 | 0.06 | 0.55 | 0 | 1.82 | 0 | 0 | 0 | 0 | 0.01 | 0.47 |
| 2.35 | 0.26 | 1.10 | 0 | 1.10 | 0 | 0 | 0.01 | 0 | 0.03 | 2.11 |
| 2.45 | 0.93 | 1.73 | 0.01 | 0.73 | 0 | 0 | 0 | 0 | 0.17 | 5.94 |
| 2.55 | 2.04 | 2.22 | 0 | 0.54 | 0.01 | 0 | 0.01 | 0 | 0.29 | 9.76 |
| 2.65 | 3.07 | 2.29 | 0.01 | 0.50 | 0.02 | 0.01 | 0.06 | 0 | 0.41 | 12.60 |
| 2.75 | 3.09 | 2.21 | 0.02 | 0.48 | 0.05 | 0.09 | 0.14 | 0 | 0.57 | 13.30 |
| 2.85 | 2.35 | 2.00 | 0.01 | 0.49 | 0.06 | 0.29 | 0.18 | 0 | 0.49 | 12.76 |
| 2.95 | 1.43 | 1.77 | 0.03 | 0.53 | 0.13 | 0.64 | 0.33 | 0 | 0.58 | 10.92 |
| 3.05 | 0.84 | 1.57 | 0.05 | 0.59 | 0.26 | 1.18 | 0.43 | 0 | 0.62 | 8.64 |
| 3.15 | 0.62 | 1.40 | 0.07 | 0.64 | 0.33 | 1.75 | 0.57 | 0 | 0.85 | 8.22 |
| 3.25 | 0.57 | 1.25 | 0.11 | 0.75 | 0.43 | 2.46 | 0.70 | 0 | 0.85 | 6.64 |
| 3.35 | 0.56 | 1.15 | 0.15 | 0.77 | 0.50 | 2.77 | 0.83 | 0 | 0.84 | 5.57 |
| 3.45 | 0.59 | 1.05 | 0.19 | 0.83 | 0.68 | 2.86 | 0.82 | 0 | 0.96 | 4.78 |
| 3.55 | 0.63 | 0.95 | 0.25 | 0.90 | 0.77 | 2.93 | 0.99 | 0 | 0.87 | 4.13 |
| 3.65 | 0.65 | 0.95 | 0.29 | 0.88 | 0.90 | 2.78 | 0.92 | 0.01 | 0.74 | 3.32 |
| 3.75 | 0.73 | 0.93 | 0.34 | 0.96 | 1.03 | 2.73 | 0.93 | 0 | 0.62 | 3.13 |
| 3.85 | 0.80 | 0.91 | 0.45 | 0.94 | 1.09 | 2.57 | 1.00 | 0.04 | 0.42 | 2.85 |
| 3.95 | 0.81 | 0.87 | 0.47 | 1.02 | 1.17 | 2.43 | 0.88 | 0.03 | 0.36 | 2.73 |
| 4.05 | 0.83 | 0.90 | 0.54 | 1.02 | 1.09 | 2.17 | 0.88 | 0.11 | 0.40 | 2.39 |
| 4.15 | 0.79 | 0.92 | 0.66 | 1.11 | 1.24 | 2.02 | 0.95 | 0.11 | 0.43 | 2.43 |
| 4.25 | 0.82 | 0.92 | 0.73 | 1.18 | 1.31 | 1.77 | 0.93 | 0.18 | 0.29 | 2.33 |
| 4.35 | 0.77 | 0.98 | 0.77 | 1.28 | 1.32 | 1.47 | 0.94 | 0.18 | 0.29 | 2.28 |
| 4.45 | 0.83 | 1.05 | 0.85 | 1.26 | 1.22 | 1.22 | 0.85 | 0.28 | 0.35 | 2.58 |
| 4.55 | 0.82 | 1.07 | 0.87 | 1.29 | 1.32 | 1.05 | 0.85 | 0.34 | 0.41 | 2.69 |
| 4.65 | 0.86 | 1.15 | 0.96 | 1.27 | 1.32 | 0.98 | 0.77 | 0.37 | 0.47 | 2.88 |
| 4.75 | 0.90 | 1.16 | 0.97 | 1.23 | 1.27 | 0.88 | 0.78 | 0.43 | 0.45 | 3.12 |
| 4.85 | 0.91 | 1.19 | 1.03 | 1.11 | 1.26 | 0.81 | 0.66 | 0.78 | 0.48 | 2.99 |
| 4.95 | 0.97 | 1.18 | 1.07 | 1.09 | 1.27 | 0.68 | 0.64 | 0.79 | 0.55 | 3.42 |
| 5.05 | 1.00 | 1.16 | 1.08 | 1.00 | 1.25 | 0.62 | 0.65 | 0.85 | 0.71 | 3.33 |
| 5.15 | 1.01 | 1.10 | 1.13 | 1.00 | 1.15 | 0.66 | 0.65 | 1.04 | 0.65 | 3.50 |
| 5.25 | 1.03 | 1.07 | 1.13 | 0.95 | 1.09 | 0.58 | 0.63 | 1.20 | 0.67 | 3.23 |
| 5.35 | 1.07 | 0.99 | 1.14 | 0.95 | 1.13 | 0.62 | 0.73 | 1.24 | 0.75 | 2.86 |
| 5.45 | 1.07 | 0.96 | 1.14 | 0.97 | 1.04 | 0.61 | 0.82 | 1.50 | 0.86 | 2.91 |
| 5.55 | 1.07 | 0.91 | 1.18 | 0.94 | 0.99 | 0.55 | 0.76 | 1.55 | 0.84 | 2.50 |
| 5.65 | 1.07 | 0.90 | 1.19 | 0.93 | 1.01 | 0.55 | 0.77 | 1.67 | 0.92 | 2.42 |
| 5.75 | 1.06 | 0.89 | 1.19 | 0.98 | 0.99 | 0.59 | 0.84 | 1.66 | 0.91 | 2.25 |
| 5.85 | 1.08 | 0.85 | 1.19 | 0.98 | 0.99 | 0.61 | 0.86 | 1.81 | 0.92 | 2.11 |
| 5.95 | 1.09 | 0.87 | 1.16 | 1.00 | 0.97 | 0.63 | 0.87 | 1.73 | 0.95 | 1.96 |

At 2040 K:

| r (Å) | O–O | O–K | O–Cr | O–Pd | K–K | K–Cr | K–Pd | Cr–Cr | Cr–Pd | Pd–Pd |
| --- | --- | --- | --- | --- | --- | --- | --- | --- | --- | --- |
| 1.05 | 0.01 | 0 | 0 | 0 | 0 | 0 | 0 | 0 | 0 | 0 |
| 1.15 | 0.49 | 0 | 0 | 0 | 0 | 0 | 0 | 0 | 0 | 0 |
| 1.25 | 0.76 | 0 | 0 | 0 | 0 | 0 | 0 | 0 | 0 | 0 |
| 1.35 | 0.29 | 0 | 0 | 0 | 0 | 0 | 0 | 0 | 0 | 0 |
| 1.45 | 0.11 | 0 | 0.38 | 0 | 0 | 0 | 0 | 0 | 0 | 0 |
| 1.55 | 0.02 | 0 | 10.11 | 0 | 0 | 0 | 0 | 0 | 0 | 0 |
| 1.65 | 0.01 | 0 | 26.41 | 0.07 | 0 | 0 | 0 | 0 | 0 | 0 |
| 1.75 | 0 | 0 | 14.71 | 0.91 | 0 | 0 | 0 | 0 | 0 | 0 |
| 1.85 | 0 | 0 | 3.62 | 3.45 | 0 | 0 | 0 | 0 | 0 | 0 |
| 1.95 | 0 | 0 | 0.52 | 5.25 | 0 | 0 | 0 | 0 | 0 | 0 |
| 2.05 | 0.01 | 0.04 | 0.11 | 4.71 | 0 | 0 | 0 | 0 | 0 | 0 |
| 2.15 | 0.02 | 0.23 | 0.01 | 3.14 | 0 | 0 | 0 | 0 | 0 | 0 |
| 2.25 | 0.10 | 0.65 | 0.01 | 1.85 | 0 | 0 | 0 | 0 | 0 | 0.74 |
| 2.35 | 0.37 | 1.25 | 0 | 1.14 | 0 | 0 | 0 | 0 | 0.08 | 2.65 |
| 2.45 | 1.10 | 1.88 | 0.01 | 0.89 | 0.01 | 0 | 0.01 | 0 | 0.18 | 5.95 |
| 2.55 | 2.18 | 2.24 | 0.01 | 0.67 | 0.01 | 0 | 0.06 | 0 | 0.53 | 10.95 |
| 2.65 | 3.03 | 2.27 | 0.01 | 0.60 | 0.04 | 0.05 | 0.06 | 0 | 0.52 | 12.67 |
| 2.75 | 3.08 | 2.14 | 0.01 | 0.55 | 0.08 | 0.12 | 0.14 | 0 | 0.68 | 11.55 |
| 2.85 | 2.45 | 1.98 | 0.02 | 0.53 | 0.11 | 0.36 | 0.31 | 0 | 0.83 | 10.41 |
| 2.95 | 1.47 | 1.78 | 0.03 | 0.60 | 0.14 | 0.77 | 0.46 | 0 | 0.97 | 9.64 |
| 3.05 | 0.93 | 1.56 | 0.05 | 0.64 | 0.25 | 1.40 | 0.57 | 0 | 0.95 | 8.03 |
| 3.15 | 0.63 | 1.41 | 0.07 | 0.69 | 0.38 | 1.89 | 0.70 | 0 | 0.92 | 6.49 |
| 3.25 | 0.57 | 1.21 | 0.11 | 0.67 | 0.45 | 2.38 | 0.81 | 0.01 | 0.98 | 5.29 |
| 3.35 | 0.55 | 1.17 | 0.14 | 0.75 | 0.51 | 2.86 | 0.91 | 0 | 1.02 | 5.16 |
| 3.45 | 0.56 | 1.03 | 0.18 | 0.81 | 0.67 | 2.78 | 1.00 | 0 | 0.90 | 4.15 |
| 3.55 | 0.62 | 1.06 | 0.24 | 0.85 | 0.74 | 2.72 | 1.04 | 0.01 | 0.91 | 3.90 |
| 3.65 | 0.66 | 0.98 | 0.28 | 0.91 | 0.85 | 2.84 | 1.05 | 0 | 0.79 | 3.39 |
| 3.75 | 0.70 | 0.99 | 0.33 | 0.94 | 0.90 | 2.72 | 1.03 | 0.01 | 0.68 | 3.12 |
| 3.85 | 0.76 | 0.94 | 0.38 | 0.97 | 0.98 | 2.55 | 1.02 | 0.03 | 0.58 | 2.81 |
| 3.95 | 0.80 | 0.90 | 0.46 | 1.07 | 1.00 | 2.43 | 1.08 | 0.08 | 0.43 | 2.69 |
| 4.05 | 0.78 | 0.92 | 0.54 | 1.00 | 1.10 | 2.22 | 1.12 | 0.08 | 0.49 | 2.34 |
| 4.15 | 0.78 | 0.93 | 0.59 | 1.13 | 1.21 | 2.11 | 1.04 | 0.12 | 0.43 | 2.23 |
| 4.25 | 0.79 | 1.00 | 0.66 | 1.23 | 1.15 | 1.83 | 0.94 | 0.16 | 0.39 | 2.14 |
| 4.35 | 0.80 | 1.01 | 0.73 | 1.26 | 1.25 | 1.54 | 0.92 | 0.15 | 0.43 | 2.63 |
| 4.45 | 0.82 | 1.05 | 0.77 | 1.23 | 1.29 | 1.28 | 0.85 | 0.32 | 0.52 | 2.54 |
| 4.55 | 0.83 | 1.14 | 0.88 | 1.30 | 1.24 | 1.11 | 0.82 | 0.32 | 0.45 | 2.37 |
| 4.65 | 0.87 | 1.13 | 0.93 | 1.23 | 1.24 | 1.03 | 0.80 | 0.46 | 0.54 | 2.38 |
| 4.75 | 0.91 | 1.17 | 0.98 | 1.14 | 1.26 | 0.84 | 0.85 | 0.61 | 0.51 | 2.64 |
| 4.85 | 0.92 | 1.18 | 0.99 | 1.14 | 1.24 | 0.77 | 0.80 | 0.60 | 0.58 | 2.53 |
| 4.95 | 0.93 | 1.17 | 1.04 | 1.10 | 1.23 | 0.68 | 0.75 | 0.65 | 0.70 | 2.90 |
| 5.05 | 0.96 | 1.13 | 1.07 | 1.02 | 1.19 | 0.73 | 0.78 | 0.85 | 0.68 | 2.78 |
| 5.15 | 1.01 | 1.13 | 1.07 | 1.02 | 1.14 | 0.65 | 0.81 | 0.93 | 0.79 | 2.74 |
| 5.25 | 1.01 | 1.11 | 1.09 | 0.97 | 1.14 | 0.62 | 0.79 | 1.02 | 0.81 | 2.78 |
| 5.35 | 1.03 | 1.00 | 1.17 | 0.94 | 1.14 | 0.57 | 0.83 | 1.16 | 0.88 | 2.49 |
| 5.45 | 1.03 | 0.96 | 1.15 | 0.95 | 1.12 | 0.61 | 0.83 | 1.27 | 0.85 | 2.23 |
| 5.55 | 1.06 | 0.92 | 1.16 | 0.96 | 1.04 | 0.62 | 0.78 | 1.46 | 0.92 | 2.22 |
| 5.65 | 1.05 | 0.89 | 1.14 | 1.02 | 1.05 | 0.57 | 0.83 | 1.51 | 0.98 | 2.11 |
| 5.75 | 1.07 | 0.86 | 1.15 | 0.95 | 1.03 | 0.56 | 0.86 | 1.44 | 0.95 | 1.97 |
| 5.85 | 1.07 | 0.87 | 1.17 | 1.02 | 1.02 | 0.62 | 0.87 | 1.71 | 1.06 | 1.98 |
| 5.95 | 1.08 | 0.85 | 1.17 | 1.01 | 1.06 | 0.55 | 0.93 | 1.53 | 1.10 | 1.68 |

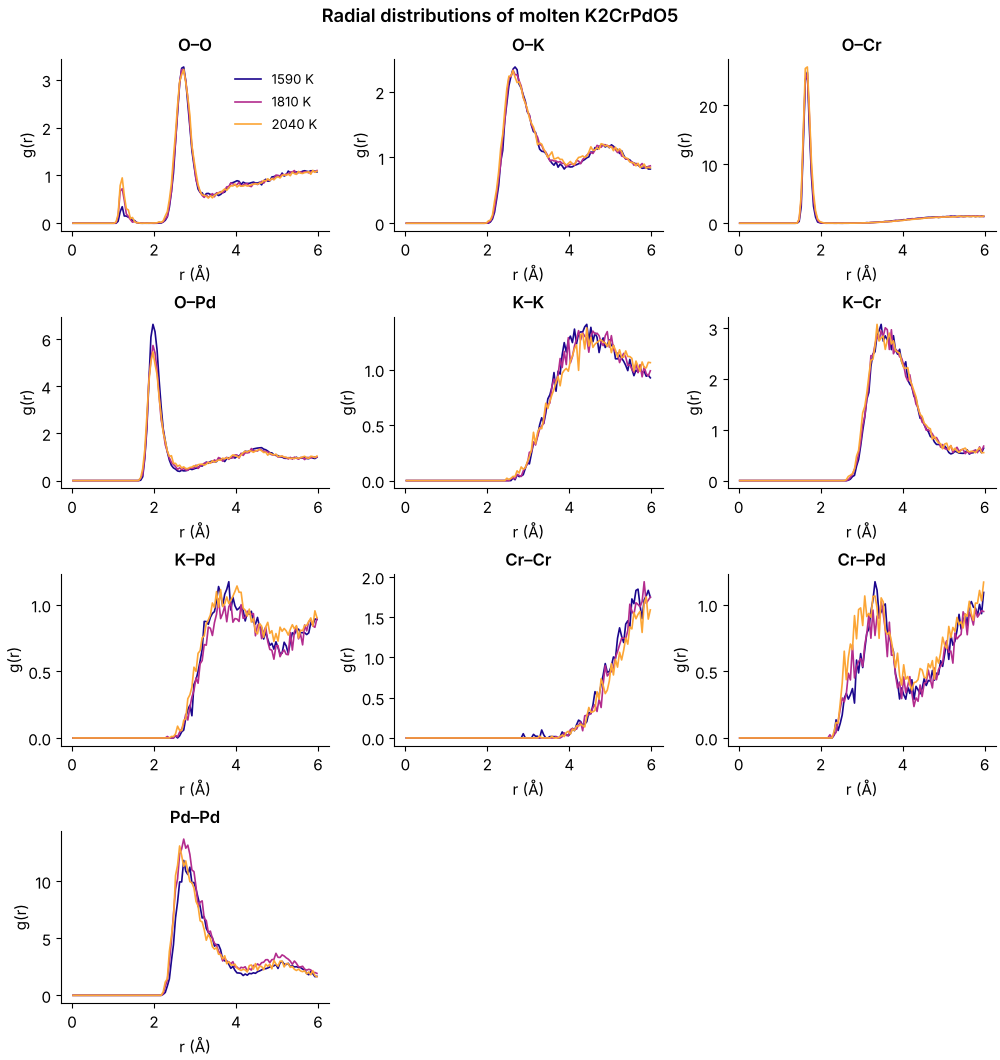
The radial distribution of each pair of elements in molten K2CrPdO5, at 1590, 1810 and 2040 K.

The number of neighbours is the integral of 4πr²ρ g(r) out to the minimum after the first peak, on the finer steps. A peak under 0.8 doesn't count, and a pair is left out unless g(r), smoothed, then falls to under 1 and under 0.6 of the peak within the range gathered.

| T (K) | Pair | Peak (Å) | Height | Minimum (Å) | Of the second round the first | Of the first round the second |
| --- | --- | --- | --- | --- | --- | --- |
| 1590 | O–O | 2.73 | 3.3 | 3.55 | 4.07 | 4.07 |
| 1810 | O–O | 2.68 | 3.2 | 3.30 | 3.32 | 3.32 |
| 2040 | O–O | 2.73 | 3.2 | 3.35 | 3.25 | 3.25 |
| 1590 | O–K | 2.68 | 2.4 | 3.95 | 2.66 | 6.64 |
| 1810 | O–K | 2.62 | 2.3 | 3.95 | 2.50 | 6.24 |
| 2040 | O–K | 2.62 | 2.3 | 4.00 | 2.41 | 6.02 |
| 1590 | O–Cr | 1.68 | 25.7 | 2.55 | 0.80 | 4.00 |
| 1810 | O–Cr | 1.68 | 25.4 | 2.30 | 0.80 | 4.00 |
| 2040 | O–Cr | 1.68 | 26.5 | 2.40 | 0.80 | 4.00 |
| 1590 | O–Pd | 1.98 | 6.6 | 2.70 | 0.63 | 3.15 |
| 1810 | O–Pd | 1.98 | 5.7 | 2.80 | 0.56 | 2.78 |
| 2040 | O–Pd | 1.98 | 5.5 | 2.80 | 0.52 | 2.62 |
| 1590 | K–Cr | 3.48 | 3.1 | 5.45 | 3.83 | 7.66 |
| 1810 | K–Cr | 3.58 | 3.0 | 5.65 | 3.79 | 7.58 |
| 2040 | K–Cr | 3.38 | 3.1 | 5.75 | 3.63 | 7.26 |
| 1590 | Cr–Pd | 3.33 | 1.2 | 4.05 | 0.67 | 0.67 |
| 1810 | Cr–Pd | 3.48 | 1.0 | 4.35 | 0.71 | 0.71 |
| 2040 | Cr–Pd | 3.33 | 1.1 | 4.25 | 0.74 | 0.74 |

The same integral, out to about a covalent bond's length, shows bonds between elements that were given negative nominal charges, which those charges don't allow for. The crystal's are counted for as many atoms. All runs began from one melt, so any beyond the crystal's may have formed while that was made.

| T (K) | Pair | Within (Å) | Bonds in the box |
| --- | --- | --- | --- |
| crystal at rest | O–O | 1.70 | 0.0 |
| 1590 | O–O | 1.70 | 2.0 |
| 1810 | O–O | 1.70 | 3.3 |
| 2040 | O–O | 1.70 | 4.1 |

## Diffusion

The mean squared displacement of O, in Å²:

| Time (ps) | 1590 K | 1810 K | 2040 K |
| --- | --- | --- | --- |
| 0.1 | 0.68 | 0.85 | 1.00 |
| 0.2 | 1.65 | 2.14 | 2.57 |
| 0.3 | 2.49 | 3.31 | 4.06 |
| 0.4 | 3.18 | 4.31 | 5.38 |
| 0.7 | 4.75 | 6.75 | 8.54 |
| 1.2 | 6.75 | 9.89 | 12.66 |
| 1.9 | 8.88 | 13.49 | 17.59 |
| 3.1 | 11.63 | 19.08 | 25.86 |
| 5.0 | 15.57 | 26.69 | 38.89 |
| 7.5 | 21.09 | 36.20 | 55.35 |
| 10.0 | 25.95 | 44.69 | 71.06 |
| 12.5 | 31.73 | 52.83 | 85.24 |
| 15.0 | 37.76 | 60.74 | 95.91 |
| 17.5 | 44.28 | 68.66 | 108.84 |
| 20.0 | 50.25 | 76.66 | 117.45 |

The mean squared displacement of K, in Å²:

| Time (ps) | 1590 K | 1810 K | 2040 K |
| --- | --- | --- | --- |
| 0.1 | 0.73 | 0.84 | 0.96 |
| 0.2 | 1.73 | 2.10 | 2.45 |
| 0.3 | 2.54 | 3.20 | 3.83 |
| 0.4 | 3.24 | 4.21 | 5.11 |
| 0.7 | 5.17 | 7.13 | 8.81 |
| 1.2 | 8.13 | 11.89 | 14.85 |
| 1.9 | 12.26 | 18.35 | 23.53 |
| 3.1 | 19.73 | 29.22 | 38.40 |
| 5.0 | 31.81 | 45.85 | 62.62 |
| 7.5 | 48.35 | 67.28 | 93.71 |
| 10.0 | 64.27 | 87.86 | 125.96 |
| 12.5 | 80.62 | 109.09 | 156.12 |
| 15.0 | 98.39 | 128.33 | 185.42 |
| 17.5 | 115.55 | 148.40 | 213.93 |
| 20.0 | 133.66 | 167.87 | 245.63 |

The mean squared displacement of Cr, in Å²:

| Time (ps) | 1590 K | 1810 K | 2040 K |
| --- | --- | --- | --- |
| 0.1 | 0.27 | 0.32 | 0.36 |
| 0.2 | 0.72 | 0.89 | 1.02 |
| 0.3 | 1.13 | 1.44 | 1.72 |
| 0.4 | 1.47 | 1.93 | 2.36 |
| 0.7 | 2.27 | 3.22 | 4.10 |
| 1.2 | 3.42 | 5.11 | 6.82 |
| 1.9 | 4.83 | 7.62 | 10.43 |
| 3.1 | 7.01 | 11.85 | 16.83 |
| 5.0 | 10.36 | 18.08 | 26.97 |
| 7.5 | 15.43 | 25.92 | 39.81 |
| 10.0 | 20.10 | 32.60 | 51.85 |
| 12.5 | 25.35 | 39.30 | 63.27 |
| 15.0 | 30.75 | 45.29 | 72.32 |
| 17.5 | 36.15 | 52.02 | 82.90 |
| 20.0 | 41.95 | 58.34 | 91.28 |

The mean squared displacement of Pd, in Å²:

| Time (ps) | 1590 K | 1810 K | 2040 K |
| --- | --- | --- | --- |
| 0.1 | 0.22 | 0.27 | 0.34 |
| 0.2 | 0.47 | 0.65 | 0.88 |
| 0.3 | 0.68 | 1.01 | 1.45 |
| 0.4 | 0.88 | 1.36 | 2.02 |
| 0.7 | 1.41 | 2.38 | 3.72 |
| 1.2 | 2.19 | 3.86 | 6.38 |
| 1.9 | 3.16 | 5.59 | 9.78 |
| 3.1 | 4.69 | 8.43 | 15.40 |
| 5.0 | 6.90 | 12.01 | 23.79 |
| 7.5 | 9.90 | 16.05 | 32.94 |
| 10.0 | 12.79 | 19.83 | 40.21 |
| 12.5 | 15.91 | 23.22 | 47.24 |
| 15.0 | 19.25 | 25.25 | 52.38 |
| 17.5 | 22.50 | 28.33 | 57.40 |
| 20.0 | 25.04 | 30.68 | 60.97 |

D is a sixth of the slope between a tenth and four tenths of the run, with an error from resampling the atoms. The table has it in 10⁻⁵ cm²/s, which is a tenth of an Å²/ps.

| Element | 1590 K | 1810 K | 2040 K |
| --- | --- | --- | --- |
| O | 3.86 ± 0.44 | 5.50 ± 0.59 | 8.75 ± 1.04 |
| K | 11.29 ± 0.92 | 13.54 ± 1.15 | 20.21 ± 1.58 |
| Cr | 3.50 ± 0.39 | 4.42 ± 0.37 | 7.13 ± 1.02 |
| Pd | 2.05 ± 0.19 | 2.05 ± 0.22 | 4.11 ± 0.75 |

No ionic conductivity is given for a run that isn't fluid, or in which 3% of the anions or more are bonded to one another.

## Viscosity

The viscosity is V/kT times the integral of a shear stress's correlation with itself. Five independent shear stresses were followed, each in two halves of the run, and the error is the standard error of those ten. The table has the integral in mPa s against its upper limit.

| Limit (ps) | 1590 K | 1810 K | 2040 K |
| --- | --- | --- | --- |
| 0.2 | 0.85 ± 0.03 | 0.70 ± 0.03 | 0.50 ± 0.03 |
| 0.4 | 0.97 ± 0.05 | 0.81 ± 0.07 | 0.53 ± 0.04 |
| 0.6 | 1.05 ± 0.09 | 0.90 ± 0.10 | 0.55 ± 0.04 |
| 0.8 | 1.14 ± 0.13 | 0.97 ± 0.11 | 0.62 ± 0.05 |
| 1.0 | 1.21 ± 0.16 | 1.01 ± 0.11 | 0.62 ± 0.05 |
| 1.2 | 1.29 ± 0.18 | 1.03 ± 0.13 | 0.65 ± 0.05 |
| 1.4 | 1.42 ± 0.19 | 1.03 ± 0.15 | 0.68 ± 0.06 |
| 1.6 | 1.47 ± 0.22 | 1.07 ± 0.16 | 0.68 ± 0.07 |
| 1.8 | 1.49 ± 0.24 | 1.11 ± 0.18 | 0.69 ± 0.08 |
| 2.0 | 1.55 ± 0.25 | 1.15 ± 0.20 | 0.73 ± 0.06 |
| 2.2 | 1.56 ± 0.26 | 1.13 ± 0.22 | 0.73 ± 0.06 |
| 2.4 | 1.58 ± 0.26 | 1.17 ± 0.24 | 0.73 ± 0.07 |
| 2.6 | 1.59 ± 0.26 | 1.19 ± 0.25 | 0.71 ± 0.07 |
| 2.8 | 1.51 ± 0.26 | 1.18 ± 0.28 | 0.66 ± 0.09 |
| 3.0 | 1.48 ± 0.25 | 1.19 ± 0.27 | 0.63 ± 0.11 |
| 3.2 | 1.52 ± 0.26 | 1.20 ± 0.25 | 0.63 ± 0.11 |
| 3.4 | 1.54 ± 0.26 | 1.17 ± 0.24 | 0.63 ± 0.11 |
| 3.6 | 1.54 ± 0.25 | 1.14 ± 0.26 | 0.60 ± 0.11 |
| 3.8 | 1.57 ± 0.24 | 1.09 ± 0.27 | 0.56 ± 0.12 |
| 4.0 | 1.56 ± 0.25 | 1.08 ± 0.27 | 0.53 ± 0.11 |

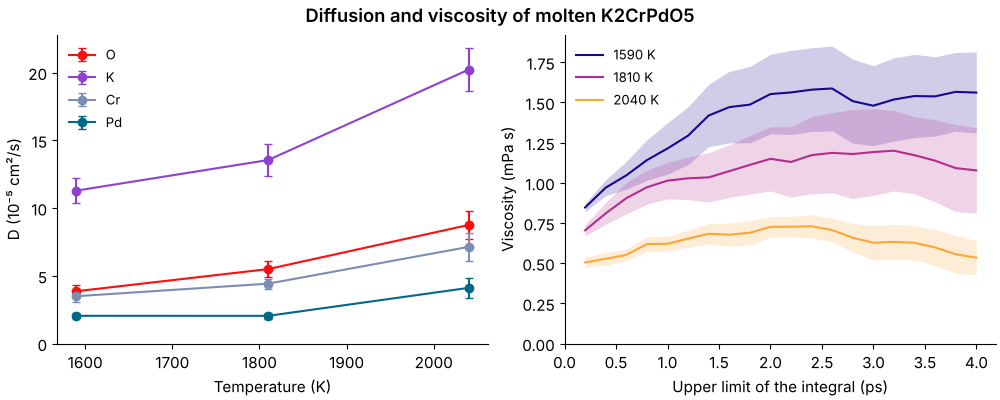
Each element's diffusion coefficient in molten K2CrPdO5 against temperature (left), and the Green–Kubo integral of its shear stress with its standard error (right). Its noise grows with the limit, so a viscosity is read from the first stretch that rises by under 15%, if there is one, and leaves out any later drift.

Noise grows with the limit, so the value taken is the mean over the first stretch, from 0.6, 1, 1.4 or 2 ps to twice that, in which the integral rises by under 15%. Half that stretch's change is added to its error in quadrature. Failing such a stretch the last is used, and gives only a lower limit if the rise is larger than the error. At 1590 K it is 1.52 ± 0.25 mPa s, from 1.4 to 2.8 ps. At 1810 K it is 0.98 ± 0.13 mPa s, from 0.6 to 1.2 ps. At 2040 K it is 0.70 ± 0.07 mPa s, from 1.4 to 2.8 ps.

In the runs of the melt the potential warned, for 14% of the configurations, that its answers are less reliable.
